# The orderings of Hg3Bi5Cl28 on framework F1

The nominal charges in Hg3Bi5Cl28 are Hg +1, Bi +5 and Cl -1. This lists ways in which its elements can be arranged on one framework, each relaxed, atoms and cell together. These energies come from a learned interatomic potential, not from DFT, and are for static structures at zero pressure.

Framework F1 was taken from state S1. In its cell of 36 atoms, Hg and Bi share sites, which gives 56 arrangements. With the shared sites taken as alike it has space group P1, and 1 symmetry operations map the cell on itself. Symmetry leaves 56 distinct ones, and all were relaxed. In 26 the atoms left the framework as they relaxed.

The mean cell, in Å and degrees: a 8.083, b 9.830, c 14.443, α 76.8, β 85.8, γ 67.2
Its other atoms, in fractional coordinates:
Cl 0.505 0.643 0.656
Cl 0.212 0.217 0.385
Cl 0.066 0.988 0.647
Cl 0.321 0.056 0.016
Cl 0.000 0.599 0.353
Cl 0.603 0.364 0.759
Cl 0.610 0.787 0.890
Cl 0.200 0.800 0.178
Cl 0.142 0.860 0.426
Cl 0.339 0.420 0.537
Cl 0.888 0.361 0.968
Cl 0.578 0.469 0.137
Cl 0.983 0.153 0.205
Cl 0.412 0.721 0.897
Cl 0.886 0.701 0.613
Cl 0.708 0.201 0.406
Cl 0.531 0.035 0.645
Cl 0.523 0.124 0.200
Cl 0.536 0.590 0.356
Cl 0.144 0.271 0.759
Cl 0.878 0.916 0.989
Cl 0.700 0.769 0.161
Cl 0.603 0.877 0.423
Cl 0.859 0.388 0.545
Cl 0.114 0.607 0.830
Cl 0.114 0.475 0.131
Cl 0.420 0.211 0.956
Cl 0.948 0.015 0.871
The shared sites:
1 0.833 0.490 0.247
2 0.882 0.493 0.806
3 0.208 0.200 0.574
4 0.341 0.965 0.294
5 0.318 0.515 0.249
6 0.185 0.688 0.630
7 0.697 0.211 0.595
8 0.827 0.977 0.305

Each line gives the elements on the shared sites in that order, the space group before relaxing if it isn't P1, the number of arrangements that symmetry makes the same as this one, the relaxed volume in Å³/atom, and the energy in meV per atom above the lowest state of Hg3Bi5Cl28 that the search found. 

Bi Hg Bi Hg Bi Bi Hg Bi, ×1, 28.89, +27.1
Bi Bi Hg Hg Bi Bi Bi Hg, ×1, 29.86, +21.3, left the framework
Hg Bi Bi Hg Bi Bi Bi Hg, ×1, 29.20, +38.9, left the framework
Bi Bi Bi Hg Hg Hg Bi Bi, ×1, 29.67, +24.1
Bi Hg Bi Hg Bi Hg Bi Bi, ×1, 28.93, +20.9, left the framework
Bi Bi Bi Hg Hg Bi Hg Bi, ×1, 29.36, +33.7
Hg Bi Bi Bi Bi Bi Hg Hg, ×1, 29.46, +30.6
Hg Hg Hg Bi Bi Bi Bi Bi, ×1, 28.14, +27.1, left the framework
Bi Bi Bi Bi Hg Hg Hg Bi, ×1, 28.69, +18.1
Bi Bi Hg Bi Bi Bi Hg Hg, ×1, 28.60, +28.2
Hg Bi Bi Bi Bi Hg Bi Hg, ×1, 28.80, +23.0
Hg Bi Hg Bi Hg Bi Bi Bi, ×1, 29.64, +20.5, left the framework
Bi Hg Bi Bi Bi Hg Hg Bi, ×1, 28.15, +10.4, left the framework
Bi Bi Hg Bi Bi Hg Bi Hg, ×1, 28.45, +20.8
Bi Hg Bi Bi Bi Bi Hg Hg, ×1, 28.91, +26.9
Bi Bi Bi Bi Hg Hg Bi Hg, ×1, 29.46, +25.4
Bi Bi Hg Bi Bi Hg Hg Bi, ×1, 28.40, 0.0
Hg Hg Bi Bi Hg Bi Bi Bi, ×1, 30.16, +26.5, left the framework
Bi Hg Bi Bi Bi Hg Bi Hg, ×1, 28.76, +19.4, left the framework
Bi Bi Bi Bi Hg Bi Hg Hg, ×1, 28.97, +39.9
Bi Hg Hg Bi Hg Bi Bi Bi, ×1, 28.16, +32.4
Hg Bi Bi Bi Bi Hg Hg Bi, ×1, 28.38, +18.6
Hg Bi Bi Hg Bi Bi Hg Bi, ×1, 29.62, +34.3, left the framework
Bi Bi Hg Hg Bi Bi Hg Bi, ×1, 28.56, +24.1
Bi Hg Bi Hg Bi Bi Bi Hg, ×1, 30.06, +21.9
Bi Bi Bi Hg Hg Bi Bi Hg, ×1, 29.43, +37.2, left the framework
Hg Bi Bi Hg Bi Hg Bi Bi, ×1, 29.23, +23.0
Bi Bi Hg Hg Bi Hg Bi Bi, ×1, 28.34, +27.1
Hg Bi Bi Bi Hg Bi Bi Hg, ×1, 29.58, +33.8, left the framework
Bi Hg Bi Bi Hg Bi Hg Bi, ×1, 28.55, +22.4
Hg Bi Hg Bi Bi Hg Bi Bi, ×1, 28.35, +12.5
Bi Bi Hg Bi Hg Bi Bi Hg, ×1, 29.24, +33.6, left the framework
Bi Hg Hg Bi Bi Bi Bi Hg, ×1, 28.37, +28.4
Bi Hg Bi Bi Hg Hg Bi Bi, ×1, 28.62, +20.6, left the framework
Hg Bi Hg Bi Bi Bi Hg Bi, ×1, 28.41, +24.4
Hg Hg Bi Bi Bi Bi Bi Hg, ×1, 29.50, +29.9, left the framework
Bi Hg Bi Hg Hg Bi Bi Bi, ×1, 29.54, +35.4, left the framework
Bi Bi Bi Hg Bi Hg Hg Bi, ×1, 28.27, +18.5
Hg Bi Hg Hg Bi Bi Bi Bi, ×1, 28.95, +25.0, left the framework
Bi Bi Bi Hg Bi Hg Bi Hg, ×1, 29.34, +13.1, left the framework
Hg Bi Bi Hg Hg Bi Bi Bi, ×1, 29.04, +14.9, left the framework
Bi Bi Hg Hg Hg Bi Bi Bi, ×1, 29.47, +33.0, left the framework
Bi Bi Bi Hg Bi Bi Hg Hg, ×1, 30.44, +23.5, left the framework
Bi Hg Hg Hg Bi Bi Bi Bi, ×1, 28.78, +20.8, left the framework
Hg Hg Bi Hg Bi Bi Bi Bi, ×1, 29.26, +37.5, left the framework
Hg Hg Bi Bi Bi Hg Bi Bi, ×1, 28.42, +11.5, left the framework
Bi Bi Hg Bi Hg Bi Hg Bi, ×1, 28.88, +24.3, left the framework
Bi Hg Bi Bi Hg Bi Bi Hg, ×1, 28.44, +50.4
Bi Bi Bi Bi Bi Hg Hg Hg, ×1, 28.25, +24.6
Hg Bi Bi Bi Hg Bi Hg Bi, ×1, 29.66, +38.1
Bi Hg Hg Bi Bi Hg Bi Bi, ×1, 28.26, +19.0, left the framework
Hg Hg Bi Bi Bi Bi Hg Bi, ×1, 28.59, +30.5
Bi Bi Hg Bi Hg Hg Bi Bi, ×1, 28.46, +15.1
Hg Bi Hg Bi Bi Bi Bi Hg, ×1, 28.67, +28.9
Hg Bi Bi Bi Hg Hg Bi Bi, ×1, 29.50, +18.5
Bi Hg Hg Bi Bi Bi Hg Bi, ×1, 29.09, +15.2, left the framework

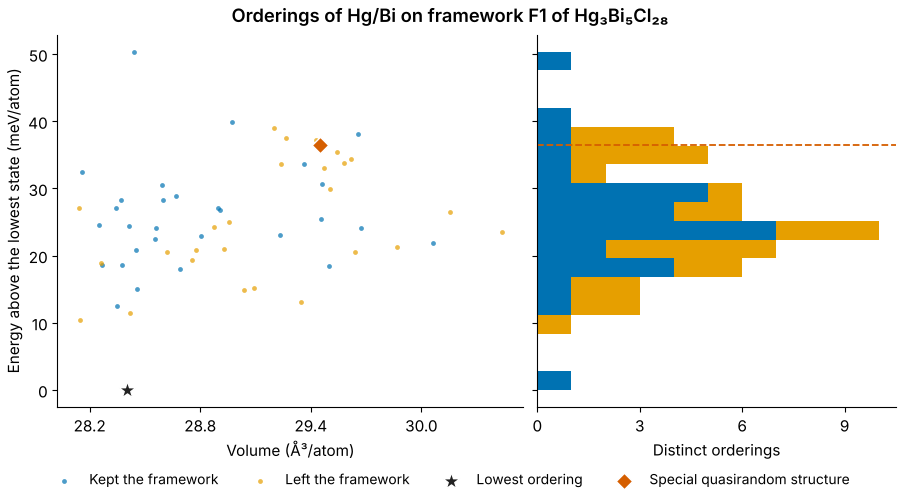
The 56 distinct orderings of Hg/Bi in the 36-atom cell of framework F1 lie from 0.0 to +50.4 meV/atom once relaxed. The special quasirandom structure lies at +36.5. The mean over all arrangements is +25.1. In 26 the atoms left the framework.
